# Bound pairs of defects: GdHoScSnBr11, polymorph F1

The nominal charges in GdHoScSnBr11 are Gd +3, Ho +3, Sc +3, Sn +2 and Br -1.

Defects of opposite charge attract, and two antisites that undo each other can sit side by side. So the cheapest neutral exchanges or pairs of vacancies were put in one cell and relaxed, the first on its chosen site and the second on the nearest site of its kind. A vacancy near its own interstitial wasn't tried. Such a pair may heal, but where it doesn't it can be much cheaper than the two apart. Such a cell is neutral, but its dipole still meets its images. That is taken away as for two point charges, of the size that the two have when apart, in the static permittivity, and half of it joins the error bar, taken at their nominal charges if those are larger.

The supercell of 120 atoms, the settings of VASP's r²SCAN+rVV10+U, the formation energy and the crystal's chemical potentials are those of the native point defects. There the perfect cell's energy was −2232.2350 eV, and the band edges gave E_v = 0.943 eV and a gap of 2.03 eV.

## The Ho-on-Sc antisite with the Sc-on-Ho antisite

The two sites are 4.03 Å apart in the perfect crystal. VASP printed this energy after each step of the relaxation, in eV, and then these last iterations.

```
   1 F= -.22315700E+04 E0= -.22315700E+04  d E =-.111314E-27  mag=    -0.0000
   1 F= -.22321537E+04 E0= -.22321537E+04  d E =-.223215E+04  mag=    -0.0000
   2 F= -.22322008E+04 E0= -.22322008E+04  d E =-.223220E+04  mag=    -0.0000
   3 F= -.22321998E+04 E0= -.22321998E+04  d E =-.223220E+04  mag=    -0.0000
   4 F= -.22322033E+04 E0= -.22322033E+04  d E =-.223220E+04  mag=     0.0000
   5 F= -.22322065E+04 E0= -.22322065E+04  d E =-.223221E+04  mag=    -0.0000
   6 F= -.22322061E+04 E0= -.22322061E+04  d E =-.223221E+04  mag=     0.0000
   7 F= -.22322063E+04 E0= -.22322063E+04  d E =-.223221E+04  mag=    -0.0000
   8 F= -.22322074E+04 E0= -.22322074E+04  d E =-.223221E+04  mag=    -0.0000
   9 F= -.22322068E+04 E0= -.22322068E+04  d E =-.223221E+04  mag=    -0.0000
  10 F= -.22322060E+04 E0= -.22322060E+04  d E =-.223221E+04  mag=     0.0000
  11 F= -.22322057E+04 E0= -.22322057E+04  d E =-.223221E+04  mag=    -0.0000
  12 F= -.22322073E+04 E0= -.22322073E+04  d E =-.223221E+04  mag=    -0.0000
   1 F= -.22322090E+04 E0= -.22322090E+04  d E =-.346738E-29  mag=    -0.0000

       N       E                     dE             d eps       ncg     rms          rms(c)
...
DAV:   5    -0.223224959635E+04    0.67328E-01   -0.71363E-02  4245   0.830E-01    0.189E+00
DAV:   6    -0.223221970021E+04    0.29896E-01   -0.86708E-02  4260   0.795E-01    0.138E+00
DAV:   7    -0.223221189321E+04    0.78070E-02   -0.42916E-02  4275   0.664E-01    0.100E+00
DAV:   8    -0.223220953316E+04    0.23600E-02   -0.12021E-02  4170   0.467E-01    0.590E-01
DAV:   9    -0.223220925153E+04    0.28163E-03   -0.58974E-03  4020   0.339E-01    0.602E-01
DAV:  10    -0.223220901599E+04    0.23554E-03   -0.13752E-03  1965   0.215E-01
   1 F= -.22322090E+04 E0= -.22322090E+04  d E =-.346738E-29  mag=    -0.0000

  free  energy   TOTEN  =     -2232.20901599 eV
  energy  without entropy=    -2232.20901599  energy(sigma->0) =    -2232.20901599
```

With the other k-point the same atoms gave this.

```
   1 F= -.22321953E+04 E0= -.22321953E+04  d E =-.404900E-16  mag=    -0.0000
```

Among the native defects, the two relaxed states gave these values.

| State | E_defect − E_perfect (eV) | Far atoms' constant (V) | E_corr (eV) | E_f against the pure elements, at E_F = 0 (eV) |
|---|---|---|---|---|
| Ho-on-Sc antisite at 0 | −22.305 | 0.000 | 0.000 | −0.76 |
| Sc-on-Ho antisite at 0 | 22.358 | 0.000 | 0.000 | 0.81 |

The pair's cell lies −2232.2090 − (−2232.2350) = 0.026 eV from the perfect one, and its largest force ended at 0.073 eV/Å. The relaxation and the second sampling of k took 55 min of wall time on 60 CPU cores. Far apart the two are cheapest at charges 0 and 0, where they cost (−22.305) + (0.000) + (22.358) + (0.000) = 0.053 eV, counting each one's difference and its correction. Their binding energy is 0.053 − (0.026) = 0.03 ± 0.02 eV, where a positive value means that they attract. The error bar covers the k-points, the corrections and the three relaxations, and leaves out strain between images and the functional. An exchange adds and removes nothing, so the pair costs 0.03 eV under any conditions.

## The Gd-on-Ho antisite with the Ho-on-Gd antisite

The two sites are 4.86 Å apart in the perfect crystal. VASP printed this energy after each step of the relaxation, in eV, and then these last iterations.

```
   1 F= -.22320090E+04 E0= -.22320090E+04  d E =-.558950E-50  mag=     0.0000
   1 F= -.22320696E+04 E0= -.22320696E+04  d E =-.223207E+04  mag=     0.0000
   2 F= -.22321048E+04 E0= -.22321048E+04  d E =-.223210E+04  mag=     0.0000
   3 F= -.22321034E+04 E0= -.22321034E+04  d E =-.223210E+04  mag=     0.0000
   4 F= -.22321079E+04 E0= -.22321079E+04  d E =-.223211E+04  mag=     0.0000
   5 F= -.22321069E+04 E0= -.22321069E+04  d E =-.223211E+04  mag=     0.0000
   6 F= -.22321083E+04 E0= -.22321083E+04  d E =-.223211E+04  mag=     0.0000
   7 F= -.22321066E+04 E0= -.22321066E+04  d E =-.223211E+04  mag=     0.0000
   8 F= -.22321077E+04 E0= -.22321077E+04  d E =-.223211E+04  mag=     0.0000
   9 F= -.22321063E+04 E0= -.22321063E+04  d E =-.223211E+04  mag=     0.0000
  10 F= -.22321084E+04 E0= -.22321084E+04  d E =-.223211E+04  mag=     0.0000
  11 F= -.22321059E+04 E0= -.22321059E+04  d E =-.223211E+04  mag=     0.0000
  12 F= -.22321078E+04 E0= -.22321078E+04  d E =-.223211E+04  mag=     0.0000
   1 F= -.22321080E+04 E0= -.22321080E+04  d E =-.103539E-28  mag=     0.0000

       N       E                     dE             d eps       ncg     rms          rms(c)
DAV:   1    -0.223210795967E+04   -0.22321E+04   -0.46582E-04  1530   0.196E-01    0.469E-02
DAV:   2    -0.223210798361E+04   -0.23943E-04   -0.28453E-04  1305   0.125E-01    0.256E-02
DAV:   3    -0.223210799818E+04   -0.14572E-04   -0.17262E-04  1215   0.117E-01    0.223E-02
DAV:   4    -0.223210800623E+04   -0.80492E-05   -0.10092E-04  1125   0.901E-02
   1 F= -.22321080E+04 E0= -.22321080E+04  d E =-.103539E-28  mag=     0.0000

  free  energy   TOTEN  =     -2232.10800623 eV
  energy  without entropy=    -2232.10800623  energy(sigma->0) =    -2232.10800623
```

With the other k-point the same atoms gave this.

```
   1 F= -.22320953E+04 E0= -.22320953E+04  d E =-.215009E-42  mag=    -0.0000
```

Among the native defects, the two relaxed states gave these values.

| State | E_defect − E_perfect (eV) | Far atoms' constant (V) | E_corr (eV) | E_f against the pure elements, at E_F = 0 (eV) |
|---|---|---|---|---|
| Gd-on-Ho antisite at 0 | −7.572 | 0.000 | 0.000 | 0.17 |
| Ho-on-Gd antisite at 0 | 7.706 | 0.000 | 0.000 | −0.03 |

The pair's cell lies −2232.1080 − (−2232.2350) = 0.127 eV from the perfect one, and its largest force ended at 0.069 eV/Å. The relaxation and the second sampling of k took 67 min of wall time on 60 CPU cores. Far apart the two are cheapest at charges 0 and 0, where they cost (−7.572) + (0.000) + (7.706) + (0.000) = 0.134 eV, counting each one's difference and its correction. Their binding energy is 0.134 − (0.127) = 0.01 ± 0.02 eV, where a positive value means that they attract. The error bar covers the k-points, the corrections and the three relaxations, and leaves out strain between images and the functional. An exchange adds and removes nothing, so the pair costs 0.13 eV under any conditions.

## The Ho-on-Sn antisite with the Sn-on-Ho antisite

The two sites are 4.94 Å apart in the perfect crystal. VASP printed this energy after each step of the relaxation, in eV, and then these last iterations.

```
   1 F= -.22309150E+04 E0= -.22309150E+04  d E =-.157874E-32  mag=    -0.0000
   1 F= -.22319043E+04 E0= -.22319043E+04  d E =-.223190E+04  mag=    -0.0000
   2 F= -.22320062E+04 E0= -.22320062E+04  d E =-.223201E+04  mag=    -0.0000
   3 F= -.22320709E+04 E0= -.22320709E+04  d E =-.223207E+04  mag=    -0.0000
   4 F= -.22320818E+04 E0= -.22320818E+04  d E =-.223208E+04  mag=     0.0000
   5 F= -.22320889E+04 E0= -.22320889E+04  d E =-.223209E+04  mag=    -0.0000
   6 F= -.22320879E+04 E0= -.22320879E+04  d E =-.223209E+04  mag=    -0.0000
   7 F= -.22320912E+04 E0= -.22320912E+04  d E =-.223209E+04  mag=    -0.0000
   8 F= -.22320916E+04 E0= -.22320916E+04  d E =-.223209E+04  mag=    -0.0000
   9 F= -.22320928E+04 E0= -.22320928E+04  d E =-.223209E+04  mag=    -0.0000
  10 F= -.22320928E+04 E0= -.22320928E+04  d E =-.223209E+04  mag=    -0.0000
  11 F= -.22320928E+04 E0= -.22320928E+04  d E =-.223209E+04  mag=     0.0000
  12 F= -.22320917E+04 E0= -.22320917E+04  d E =-.223209E+04  mag=     0.0000
   1 F= -.22320924E+04 E0= -.22320924E+04  d E =-.466127E-24  mag=     0.0000

       N       E                     dE             d eps       ncg     rms          rms(c)
...
DAV:  10    -0.223209550500E+04    0.14129E-02   -0.86139E-04  1500   0.182E-01    0.584E-01
DAV:  11    -0.223209370679E+04    0.17982E-02   -0.73632E-03  3120   0.289E-01    0.433E-01
DAV:  12    -0.223209313910E+04    0.56769E-03   -0.32861E-03  2325   0.254E-01    0.260E-01
DAV:  13    -0.223209277401E+04    0.36510E-03   -0.55254E-04  1350   0.204E-01    0.159E-01
DAV:  14    -0.223209248806E+04    0.28594E-03   -0.10734E-03  1530   0.209E-01    0.808E-02
DAV:  15    -0.223209244662E+04    0.41441E-04   -0.10894E-03  1440   0.205E-01
   1 F= -.22320924E+04 E0= -.22320924E+04  d E =-.466127E-24  mag=     0.0000

  free  energy   TOTEN  =     -2232.09244662 eV
  energy  without entropy=    -2232.09244662  energy(sigma->0) =    -2232.09244662
```

With the other k-point the same atoms gave this.

```
   1 F= -.22320770E+04 E0= -.22320770E+04  d E =-.910246E-53  mag=    -0.0000
```

Among the native defects, the two relaxed states gave these values.

| State | E_defect − E_perfect (eV) | Far atoms' constant (V) | E_corr (eV) | E_f against the pure elements, at E_F = 0 (eV) |
|---|---|---|---|---|
| Ho-on-Sn antisite at +1 | −14.967 | 0.048 | 0.085 | −5.64 |
| Sn-on-Ho antisite at −1 | 15.228 | −0.034 | 0.099 | 6.09 |

The pair's cell lies −2232.0925 − (−2232.2350) = 0.143 eV from the perfect one, and its largest force ended at 0.074 eV/Å. The relaxation and the second sampling of k took 175 min of wall time on 60 CPU cores. Far apart the two are cheapest at charges +1 and −1, where they cost (−14.967) + (0.085) + (15.228) + (0.099) = 0.445 eV, counting each one's difference and its correction. Two such point charges attract by 0.351 eV among their images and by 0.334 eV alone, so +0.017 eV is added to the pair's cell. Their binding energy is 0.445 − (0.159) = 0.29 ± 0.04 eV, where a positive value means that they attract. The error bar covers the k-points, the corrections and the three relaxations, and leaves out strain between images and the functional. An exchange adds and removes nothing, so the pair costs 0.16 eV under any conditions.

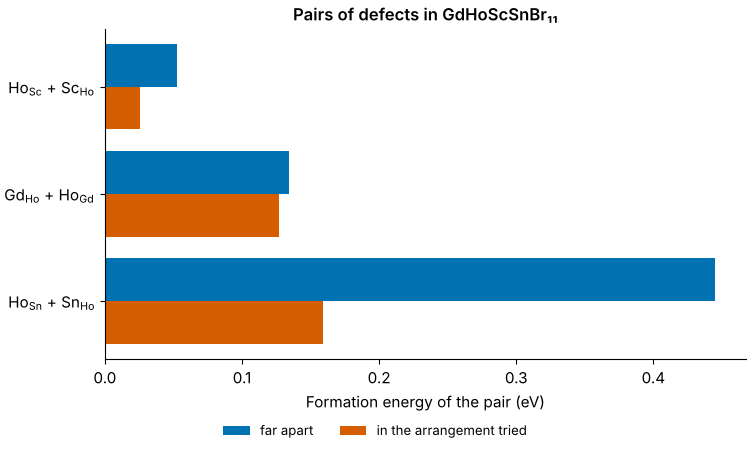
Each neutral pair's formation energy with its two defects far apart, and with the second on the nearest site of its kind to the first one's chosen site, which needn't be the closest pair in the crystal. The difference is their binding energy. A subscript is the site.

One arrangement of each pair was tried: the first defect on its chosen site, and the second on the nearest to that, which needn't be its own best. Another may bind more strongly.
